# Inelastic neutron scattering: TaTlRuO5, polymorph F3

The nominal charges in TaTlRuO5 are Ta +5, Tl +1, Ru +4 and O -2.

The phonons here are calculated in the learned interatomic potential that was used for the structure search.

A neutron that creates a phonon loses that phonon's energy, so the scattering at each momentum transfer Q maps the spectrum. For one mode of angular frequency ω and eigenvector e, the strength is |Σ b·exp(−Q·U·Q/2)·(Q·e)/√m|²·(n + 1)·ħ/(2ω). Σ runs over the primitive cell's N atoms, b is the natural element's coherent scattering length in pymatgen's table, U the atom's mean square displacement, m its mass and n the mode's occupation. The dynamical matrix is taken at Q with the atoms' positions in its phases, so e already holds the phase factor through which the atoms interfere. S(Q, E) is the sum of the strengths in an energy bin, averaged over the directions of Q, and divided by N and by the bin's width. Modes under 0.1 THz are left out.

Polymorph F3's values are those of ordering F3-1 (P-1, 64 atoms) alone. It stands for 100% of the weight at 300 K, which is its own and that of any other orderings that weren't calculated and are assigned to it. It is periodic, so disorder among the sites isn't included.

## Polymorph F3

The phonons are the learned potential's, from a supercell of 2816 atoms. In each of 40 shells of Q, 0.25 1/Å thick, 100 vectors were drawn at random. The table gives S(Q, E) in thousandths of fm² per meV and atom, averaged over ranges of Q in 1/Å. Empty rows are skipped. Below the optical modes the scattering comes from few of the vectors, and is the least sure. Warming fills the low modes, but its thermal factor also weakens every one-phonon line, so the warm spectrum can lie under the cold one at high energies.

| Energy (meV) | 20 K, Q 0 to 2 | 20 K, Q 2 to 4 | 20 K, Q 4 to 6 | 20 K, Q 6 to 8 | 20 K, Q 8 to 10 | 300 K, Q 2 to 10 |
| --- | --- | --- | --- | --- | --- | --- |
| 0.0 to 2.6 | 1.1 | 23.4 | 41.2 | 89.9 | 107.4 | 314.7 |
| 2.6 to 5.2 | 4.2 | 42.3 | 105.7 | 211.0 | 300.1 | 519.8 |
| 5.2 to 7.9 | 3.5 | 32.1 | 88.0 | 160.8 | 237.9 | 281.9 |
| 7.9 to 10.5 | 2.5 | 18.1 | 52.1 | 97.9 | 138.3 | 141.5 |
| 10.5 to 13.1 | 1.1 | 11.1 | 28.5 | 60.2 | 74.6 | 81.9 |
| 13.1 to 15.7 | 0.3 | 3.6 | 9.5 | 20.7 | 29.5 | 27.1 |
| 15.7 to 18.4 | 0.6 | 9.7 | 21.5 | 48.8 | 64.7 | 55.2 |
| 18.4 to 21.0 | 0.9 | 12.1 | 24.0 | 54.6 | 72.6 | 54.8 |
| 21.0 to 23.6 | 1.0 | 13.5 | 30.7 | 59.8 | 83.3 | 55.1 |
| 23.6 to 26.2 | 1.0 | 12.5 | 30.5 | 60.5 | 81.2 | 50.9 |
| 26.2 to 28.8 | 0.7 | 7.2 | 15.8 | 31.4 | 47.3 | 26.2 |
| 28.8 to 31.5 | 0.9 | 8.1 | 20.1 | 40.0 | 59.3 | 32.4 |
| 31.5 to 34.1 | 0.9 | 7.1 | 18.7 | 35.8 | 52.3 | 27.7 |
| 34.1 to 36.7 | 0.8 | 6.5 | 16.4 | 30.3 | 40.0 | 21.9 |
| 36.7 to 39.3 | 1.6 | 11.9 | 31.6 | 57.7 | 79.9 | 40.7 |
| 39.3 to 41.9 | 0.7 | 5.5 | 12.9 | 24.7 | 33.1 | 16.8 |
| 41.9 to 44.6 | 0.4 | 3.4 | 8.4 | 15.8 | 23.1 | 11.5 |
| 44.6 to 47.2 | 0.6 | 5.5 | 14.2 | 23.9 | 40.1 | 19.1 |
| 47.2 to 49.8 | 0.6 | 5.3 | 12.5 | 25.6 | 36.9 | 17.6 |
| 49.8 to 52.4 | 0.8 | 6.9 | 20.3 | 33.4 | 47.7 | 23.8 |
| 52.4 to 55.1 | 1.4 | 9.7 | 25.3 | 45.3 | 66.5 | 30.7 |
| 55.1 to 57.7 | 1.1 | 6.9 | 19.5 | 32.6 | 50.6 | 22.8 |
| 57.7 to 60.3 | 1.5 | 9.9 | 26.7 | 46.1 | 70.6 | 31.7 |
| 60.3 to 62.9 | 1.5 | 9.2 | 25.0 | 42.2 | 67.9 | 29.9 |
| 62.9 to 65.5 | 2.3 | 12.6 | 33.5 | 55.7 | 91.6 | 39.7 |
| 65.5 to 68.2 | 1.6 | 9.6 | 24.9 | 45.4 | 69.3 | 30.7 |
| 68.2 to 70.8 | 1.5 | 6.5 | 18.7 | 34.4 | 53.4 | 23.1 |
| 70.8 to 73.4 | 0.8 | 4.8 | 12.1 | 20.7 | 33.0 | 14.1 |
| 73.4 to 76.0 | 0.7 | 3.9 | 9.9 | 16.7 | 27.3 | 11.2 |
| 76.0 to 78.6 | 0.6 | 3.6 | 9.1 | 17.1 | 27.6 | 10.6 |
| 78.6 to 81.3 | 0.3 | 2.5 | 6.5 | 10.7 | 17.3 | 6.9 |
| 81.3 to 83.9 | 0.3 | 1.9 | 4.6 | 8.0 | 12.9 | 5.2 |
| 83.9 to 86.5 | 0.1 | 0.6 | 1.8 | 3.6 | 5.7 | 2.2 |
| 89.1 to 91.8 | 0.3 | 1.7 | 4.0 | 7.7 | 11.9 | 4.7 |
| 91.8 to 94.4 | 0.4 | 1.9 | 4.6 | 7.3 | 11.5 | 4.8 |
| 104.9 to 107.5 | 0.2 | 0.7 | 2.2 | 3.9 | 6.3 | 2.4 |
| 107.5 to 110.1 | 0.5 | 1.9 | 5.2 | 9.2 | 14.2 | 5.5 |
| 115.3 to 118.0 | 0.2 | 1.1 | 3.1 | 5.8 | 8.3 | 3.7 |
| 118.0 to 120.6 | 0.2 | 1.3 | 3.6 | 6.6 | 10.3 | 4.4 |

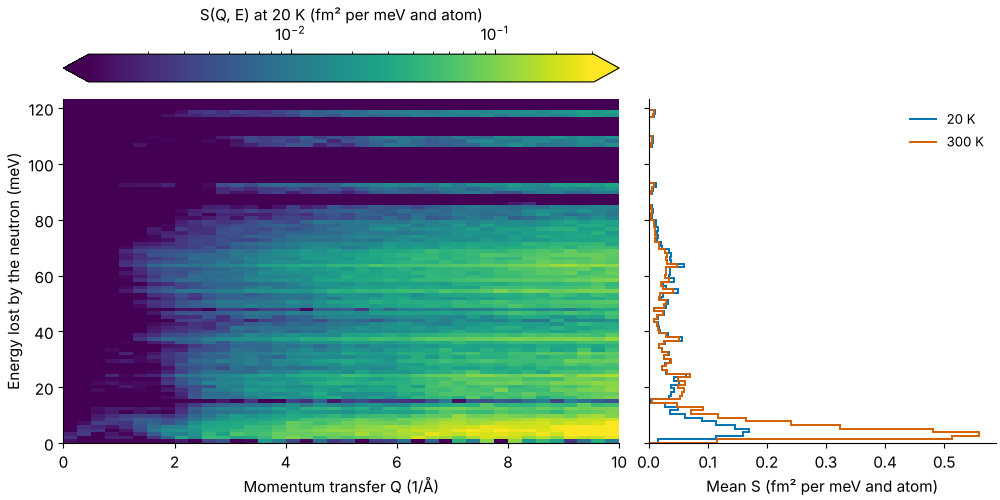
The coherent one-phonon scattering by a powder of F3 at 20 K (left, on a logarithmic scale), and its mean over Q from 2 to 10 1/Å at two temperatures (right). The speckle comes from sampling 100 vectors in each shell of Q.

These are the peaks of the mean spectrum at 20 K. A peak is a bin, 1.31 meV wide, that stands over three combined standard errors above the dip between it and any higher one. The search starts after the first bin that lies wholly above 0.1 THz, and at most the ten highest are listed.

| Energy (meV) | THz | S (fm² per meV and atom) | Standard error of S over ten batches of directions |
| --- | --- | --- | --- |
| 4.6 | 1.11 | 0.1707 | ±0.0035 |
| 12.5 | 3.01 | 0.0502 | ±0.0015 |
| 19.0 | 4.60 | 0.0435 | ±0.0011 |
| 21.6 | 5.23 | 0.0513 | ±0.0015 |
| 24.2 | 5.86 | 0.0634 | ±0.0012 |
| 29.5 | 7.13 | 0.0368 | ±0.0012 |
| 37.4 | 9.03 | 0.0570 | ±0.0009 |
| 54.4 | 13.15 | 0.0496 | ±0.0008 |
| 58.3 | 14.10 | 0.0423 | ±0.0009 |
| 63.6 | 15.37 | 0.0593 | ±0.0009 |

## Limits

As a test, six supercells were drawn from the harmonic phonons' own distribution of displacements, with zero-point motion. This is the rms force that the harmonic constants miss in them, as a share of the whole, at the first of 100, 300 and 600 K where it passes 40%. The test's supercell is smaller than the phonons', and has harmonic constants of its own. A large share need not shift an element's mean frequency much.

| T (K) | All atoms of F3 | O | Ru | Ta | Tl |
| --- | --- | --- | --- | --- | --- |
| 300 | 22% | 20% | 19% | 26% | 40% |

The bars cover the sampling alone. Incoherent scattering, absorption, scattering by several phonons and the modes' widths are left out, as is which Q and E an instrument can reach. For Tl in F3 40% of the rms force isn't harmonic at 300 K, so that element's motion is rough from there. No separate long-range electric term is added to the phonons, so the splitting of longitudinal from transverse optical modes is missing at Γ and rough near it. The potential has no spins, and magnetic scattering is left out.
